# Thermal conductivity of the lattice: Mg5Sb4S2O9, polymorph S1

The DFT runs are in VASP (r²SCAN+rVV10).

The nominal charges in Mg5Sb4S2O9 are Mg +2, Sb +3, S -2 and O -2.

The phonons here are calculated in the learned interatomic potential that was used for the structure search.

Phonons carry heat in two ways. Each mode travels as a particle until it is scattered, which gives κ = Σ c·v·v·τ/V from its heat capacity c, group velocity v and lifetime τ. Where branches lie closer together than their widths, heat also passes between them like a wave. That second part, the coherence, comes from the terms of the Green–Kubo formula that join two different branches at one wave vector, each weighted by a Lorentzian of their difference in frequency with the sum of their widths. It is negligible in simple crystals, but its share grows with temperature, and it can dominate in large or soft cells. Both need the modes' widths, and so the cubic part of the energy.

Polymorph S1's values are those of ordering S1 (P-1, 40 atoms) alone. It stands for 100% of the weight at 300 K, which is its own and that of any other orderings that weren't calculated and are assigned to it. It is periodic, so disorder among the sites isn't included.

## Polymorph S1

The structure (40 atoms in the primitive cell) is at rest in the potential, and its harmonic constants come from a supercell of 2520 atoms.

### How anharmonic it is

Six supercells were drawn at each temperature from the harmonic phonons' own distribution of displacements, with zero-point motion and without modes under 0.3 THz. The measure is the rms of the force that the harmonic constants miss, over the rms of the whole force. The test's supercell is smaller than the phonons', and has harmonic constants of its own. Perturbation theory is taken here to be rough where that passes 0.4.

| T (K) | All atoms | O | Mg | S | Sb |
| --- | --- | --- | --- | --- | --- |
| 100 | 0.196 | 0.186 | 0.232 | 0.161 | 0.191 |
| 300 | 0.234 | 0.229 | 0.280 | 0.241 | 0.205 |
| 600 | 0.332 | 0.328 | 0.401 | 0.385 | 0.254 |

### Third-order force constants

Each atom of the primitive cell was moved by ±0.03 Å along each axis, together with each atom within 5.74 Å of it, in a supercell of 160 atoms. That took 71,280 supercells. From the force F on a third atom, Φ = −[F(+,+) − F(+,−) − F(−,+) + F(−,−)]/(4h²), where h is the step. The constants were kept for the 51,028 ordered sets of three atoms, the first in the primitive cell, that all lie within that range of one another. They should not depend on the order of the three, and averaging over the orders changed them by 0.55%. They should also sum to zero over any one atom, since moving the whole crystal costs nothing. The cut-off breaks that rule slightly, and restoring it changed them by 0.68%.

### Widths

A mode decays into two others, or merges with one, at a rate given by the golden rule, and its width is that rate over 2π. The sum runs over a mesh of 120 wave vectors, of which 62 are distinct, with tetrahedra for the conservation of energy. Natural isotopes add a width that doesn't depend on temperature. Widths here are full widths in THz, and a lifetime is τ = 1/(2π × width). These are the optical modes at Γ. The rule fails for a mode that is wider than its frequency, and overstates the isotopes' width in a flat branch. No separate long-range electric term is added to the phonons, so the splitting of longitudinal from transverse optical modes is missing at Γ and rough near it.

| Mode | THz | Width at 100 K | 300 K | 600 K | From isotopes | Lifetime at 300 K (ps) |
| --- | --- | --- | --- | --- | --- | --- |
| 4 | 1.36 | 0.0060 | 0.0245 | 0.0515 | 0.0001 | 6.47 |
| 5 | 1.81 | 0.0043 | 0.0196 | 0.0418 | 0.0001 | 8.08 |
| 6 | 2.01 | 0.0197 | 0.0835 | 0.1750 | 0.0001 | 1.90 |
| 7 | 2.13 | 0.0075 | 0.0368 | 0.0792 | 0.0002 | 4.31 |
| 8 | 2.26 | 0.0145 | 0.0639 | 0.1347 | 0.0003 | 2.48 |
| 9 | 2.26 | 0.0097 | 0.0440 | 0.0934 | 0.0001 | 3.61 |
| 10 | 2.54 | 0.0111 | 0.0497 | 0.1054 | 0.0002 | 3.19 |
| 11 | 2.60 | 0.0120 | 0.0518 | 0.1090 | 0.0003 | 3.06 |
| 12 | 2.80 | 0.0175 | 0.0746 | 0.1571 | 0.0002 | 2.13 |
| 13 | 2.85 | 0.0160 | 0.0662 | 0.1391 | 0.0004 | 2.39 |
| 14 | 2.90 | 0.0141 | 0.0627 | 0.1336 | 0.0004 | 2.52 |
| 15 | 3.17 | 0.0139 | 0.0555 | 0.1159 | 0.0016 | 2.79 |
| 16 | 3.30 | 0.0198 | 0.0795 | 0.1672 | 0.0002 | 2.00 |
| 17 | 3.40 | 0.0236 | 0.1058 | 0.2255 | 0.0002 | 1.50 |
| 18 | 3.45 | 0.0255 | 0.1241 | 0.2651 | 0.0006 | 1.28 |
| 19 | 3.57 | 0.0148 | 0.0672 | 0.1439 | 0.0007 | 2.34 |
| 20 | 3.65 | 0.0170 | 0.0732 | 0.1544 | 0.0012 | 2.14 |
| 21 | 3.67 | 0.0145 | 0.0599 | 0.1258 | 0.0005 | 2.63 |
| 22 | 3.76 | 0.0137 | 0.0586 | 0.1244 | 0.0004 | 2.70 |
| 23 | 3.87 | 0.0228 | 0.0929 | 0.1946 | 0.0017 | 1.68 |
| 24 | 4.02 | 0.0445 | 0.1720 | 0.3579 | 0.0008 | 0.921 |
| 25 | 4.33 | 0.0330 | 0.1285 | 0.2686 | 0.0069 | 1.18 |
| 26 | 4.37 | 0.0156 | 0.0672 | 0.1428 | 0.0011 | 2.33 |
| 27 | 4.59 | 0.0241 | 0.0945 | 0.1982 | 0.0086 | 1.54 |
| 28 | 4.62 | 0.0536 | 0.1916 | 0.3954 | 0.0080 | 0.797 |
| 29 | 4.81 | 0.0456 | 0.1622 | 0.3347 | 0.0039 | 0.958 |
| 30 | 4.99 | 0.0278 | 0.1163 | 0.2462 | 0.0007 | 1.36 |
| 31 | 5.01 | 0.0346 | 0.1233 | 0.2548 | 0.0023 | 1.27 |
| 32 | 5.13 | 0.0197 | 0.0680 | 0.1406 | 0.0004 | 2.33 |
| 33 | 5.35 | 0.0506 | 0.1822 | 0.3763 | 0.0077 | 0.838 |
| 34 | 5.46 | 0.0318 | 0.1204 | 0.2524 | 0.0048 | 1.27 |
| 35 | 5.60 | 0.0680 | 0.2541 | 0.5285 | 0.0069 | 0.610 |
| 36 | 5.77 | 0.1077 | 0.3859 | 0.7959 | 0.0068 | 0.405 |
| 37 | 5.83 | 0.0791 | 0.2788 | 0.5738 | 0.0051 | 0.561 |
| 38 | 6.07 | 0.0465 | 0.1648 | 0.3426 | 0.0051 | 0.937 |
| 39 | 6.16 | 0.0576 | 0.2152 | 0.4497 | 0.0015 | 0.734 |
| 40 | 6.41 | 0.0985 | 0.3839 | 0.8039 | 0.0062 | 0.408 |
| 41 | 6.73 | 0.0729 | 0.2749 | 0.5783 | 0.0061 | 0.566 |
| 42 | 6.75 | 0.0781 | 0.2657 | 0.5498 | 0.0034 | 0.591 |
| 43 | 6.93 | 0.0908 | 0.3149 | 0.6557 | 0.0087 | 0.492 |
| 44 | 7.14 | 0.0572 | 0.2047 | 0.4298 | 0.0053 | 0.758 |
| 45 | 7.19 | 0.1186 | 0.3459 | 0.6986 | 0.0019 | 0.458 |
| 46 | 7.48 | 0.0662 | 0.2318 | 0.4832 | 0.0091 | 0.660 |
| 47 | 7.69 | 0.0422 | 0.1375 | 0.2835 | 0.0053 | 1.11 |
| 48 | 7.82 | 0.0409 | 0.1326 | 0.2743 | 0.0076 | 1.14 |
| 49 | 7.84 | 0.0382 | 0.1375 | 0.2902 | 0.0050 | 1.12 |
| 50 | 7.91 | 0.0620 | 0.1993 | 0.4110 | 0.0045 | 0.781 |
| 51 | 7.95 | 0.0761 | 0.2382 | 0.4883 | 0.0079 | 0.647 |
| 52 | 8.12 | 0.0790 | 0.2453 | 0.5005 | 0.0103 | 0.623 |
| 53 | 8.19 | 0.0786 | 0.2534 | 0.5245 | 0.0051 | 0.616 |
| 54 | 8.28 | 0.0741 | 0.2480 | 0.5165 | 0.0030 | 0.634 |
| 55 | 8.74 | 0.0658 | 0.2052 | 0.4214 | 0.0069 | 0.750 |
| 56 | 8.85 | 0.0859 | 0.2704 | 0.5570 | 0.0128 | 0.562 |
| 57 | 8.92 | 0.1521 | 0.4266 | 0.8622 | 0.0141 | 0.361 |
| 58 | 8.94 | 0.0738 | 0.2498 | 0.5171 | 0.0112 | 0.610 |
| 59 | 9.06 | 0.1742 | 0.4796 | 0.9632 | 0.0051 | 0.328 |
| 60 | 9.31 | 0.1036 | 0.3090 | 0.6306 | 0.0030 | 0.510 |
| 61 | 9.62 | 0.0527 | 0.1560 | 0.3183 | 0.0147 | 0.932 |
| 62 | 9.78 | 0.0876 | 0.2588 | 0.5270 | 0.0082 | 0.596 |
| 63 | 9.87 | 0.0608 | 0.2043 | 0.4270 | 0.0070 | 0.753 |
| 64 | 10.00 | 0.0740 | 0.2118 | 0.4299 | 0.0092 | 0.720 |
| 65 | 10.19 | 0.1031 | 0.2831 | 0.5713 | 0.0100 | 0.543 |
| 66 | 10.19 | 0.0723 | 0.2402 | 0.5014 | 0.0099 | 0.636 |
| 67 | 10.35 | 0.0757 | 0.2166 | 0.4402 | 0.0114 | 0.698 |
| 68 | 10.46 | 0.0823 | 0.2325 | 0.4730 | 0.0081 | 0.662 |
| 69 | 10.48 | 0.1253 | 0.3390 | 0.6792 | 0.0182 | 0.446 |
| 70 | 10.73 | 0.0800 | 0.2055 | 0.4093 | 0.0096 | 0.740 |
| 71 | 10.88 | 0.0675 | 0.2311 | 0.4874 | 0.0130 | 0.652 |
| 72 | 10.94 | 0.0788 | 0.2279 | 0.4647 | 0.0136 | 0.659 |
| 73 | 11.04 | 0.1175 | 0.3166 | 0.6399 | 0.0033 | 0.498 |
| 74 | 11.25 | 0.0638 | 0.1579 | 0.3124 | 0.0234 | 0.878 |
| 75 | 11.29 | 0.1037 | 0.2861 | 0.5791 | 0.0158 | 0.527 |
| 76 | 11.59 | 0.1460 | 0.3749 | 0.7468 | 0.0073 | 0.416 |
| 77 | 11.65 | 0.0926 | 0.2761 | 0.5657 | 0.0069 | 0.562 |
| 78 | 12.02 | 0.0826 | 0.2345 | 0.4752 | 0.0032 | 0.669 |
| 79 | 12.08 | 0.1224 | 0.3014 | 0.5967 | 0.0007 | 0.527 |
| 80 | 12.29 | 0.1004 | 0.2965 | 0.6076 | 0.0115 | 0.517 |
| 81 | 12.33 | 0.1286 | 0.3155 | 0.6250 | 0.0163 | 0.480 |
| 82 | 12.37 | 0.1380 | 0.3401 | 0.6726 | 0.0071 | 0.458 |
| 83 | 12.79 | 0.1404 | 0.3737 | 0.7494 | 0.0038 | 0.422 |
| 84 | 12.98 | 0.1149 | 0.2765 | 0.5440 | 0.0134 | 0.549 |
| 85 | 13.01 | 0.1337 | 0.3449 | 0.6878 | 0.0187 | 0.438 |
| 86 | 13.10 | 0.0713 | 0.1921 | 0.3875 | 0.0155 | 0.767 |
| 87 | 13.46 | 0.1094 | 0.2696 | 0.5335 | 0.0033 | 0.583 |
| 88 | 13.50 | 0.0904 | 0.2321 | 0.4615 | 0.0186 | 0.635 |
| 89 | 13.68 | 0.1156 | 0.2795 | 0.5523 | 0.0055 | 0.558 |
| 90 | 13.74 | 0.1012 | 0.2675 | 0.5346 | 0.0420 | 0.514 |
| 91 | 13.91 | 0.0775 | 0.1897 | 0.3758 | 0.0059 | 0.814 |
| 92 | 14.25 | 0.1368 | 0.3242 | 0.6344 | 0.0343 | 0.444 |
| 93 | 14.27 | 0.1953 | 0.4385 | 0.8508 | 0.0153 | 0.351 |
| 94 | 14.28 | 0.1486 | 0.3449 | 0.6757 | 0.0155 | 0.442 |
| 95 | 14.56 | 0.1155 | 0.2816 | 0.5637 | 0.0087 | 0.548 |
| 96 | 15.17 | 0.0992 | 0.2288 | 0.4459 | 0.0044 | 0.682 |
| 97 | 15.48 | 0.1416 | 0.3174 | 0.6161 | 0.0080 | 0.489 |
| 98 | 15.96 | 0.1918 | 0.4371 | 0.8520 | 0.0261 | 0.344 |
| 99 | 15.97 | 0.1490 | 0.3147 | 0.6040 | 0.0315 | 0.460 |
| 100 | 16.03 | 0.1302 | 0.2761 | 0.5309 | 0.0103 | 0.556 |
| 101 | 16.21 | 0.1106 | 0.2465 | 0.4801 | 0.0265 | 0.583 |
| 102 | 16.85 | 0.1356 | 0.2838 | 0.5410 | 0.3893 | 0.236 |
| 103 | 17.09 | 0.1023 | 0.2240 | 0.4327 | 0.0208 | 0.650 |
| 104 | 17.16 | 0.1430 | 0.3082 | 0.5905 | 0.0036 | 0.510 |
| 105 | 18.23 | 0.1225 | 0.2970 | 0.5860 | 0.0035 | 0.530 |
| 106 | 18.41 | 0.1713 | 0.3432 | 0.6495 | 0.0044 | 0.458 |
| 107 | 18.65 | 0.1522 | 0.3061 | 0.5807 | 0.0048 | 0.512 |
| 108 | 19.03 | 0.1387 | 0.2619 | 0.4869 | 0.0063 | 0.594 |
| 109 | 19.78 | 0.1879 | 0.3916 | 0.7468 | 0.0000 | 0.406 |
| 110 | 19.83 | 0.2083 | 0.4038 | 0.7543 | 0.0000 | 0.394 |
| 111 | 20.55 | 0.1553 | 0.2879 | 0.5329 | 0.0191 | 0.518 |
| 112 | 20.64 | 0.1573 | 0.2654 | 0.4787 | 0.0013 | 0.597 |
| 113 | 20.85 | 0.1970 | 0.3449 | 0.6268 | 0.0034 | 0.457 |
| 114 | 21.15 | 0.1727 | 0.3124 | 0.5692 | 0.0252 | 0.471 |
| 115 | 21.26 | 0.1366 | 0.2198 | 0.3903 | 0.0129 | 0.684 |
| 116 | 21.55 | 0.1631 | 0.2984 | 0.5449 | 0.0000 | 0.533 |
| 117 | 21.71 | 0.1098 | 0.1820 | 0.3247 | 0.0184 | 0.795 |
| 118 | 22.62 | 0.2931 | 0.4602 | 0.8074 | 0.0179 | 0.333 |
| 119 | 22.64 | 0.1350 | 0.2212 | 0.3923 | 0.0092 | 0.691 |
| 120 | 22.80 | 0.2805 | 0.4418 | 0.7753 | 0.0307 | 0.337 |

Over the whole mesh at 300 K, with the branches numbered by frequency and the means weighted by heat capacity:

| Branch | Mean THz | Heat capacity (kJ/(m³ K)) | Mean speed (km/s) | Mean width (THz) | Particle conductivity (mW/(m K)) |
| --- | --- | --- | --- | --- | --- |
| 1 | 1.01 | 21.1 | 1.271 | 0.0138 | 264.8 |
| 2 | 1.18 | 21.1 | 1.286 | 0.0177 | 322.2 |
| 3 | 1.40 | 21.1 | 1.153 | 0.0222 | 210.3 |
| 4 | 1.61 | 21.2 | 1.076 | 0.0255 | 124.3 |
| 5 | 1.80 | 21.2 | 0.659 | 0.0335 | 19.6 |
| 6 | 1.97 | 21.2 | 0.603 | 0.0381 | 16.9 |
| 7 | 2.10 | 21.2 | 0.598 | 0.0449 | 13.4 |
| 8 | 2.22 | 21.1 | 0.568 | 0.0430 | 12.6 |
| 9 | 2.32 | 21.1 | 0.523 | 0.0445 | 8.5 |
| 10 | 2.47 | 21.1 | 0.494 | 0.0526 | 6.6 |
| 11 | 2.57 | 21.1 | 0.540 | 0.0514 | 7.8 |
| 12 | 2.72 | 21.0 | 0.510 | 0.0562 | 6.2 |
| 13 | 2.87 | 21.0 | 0.511 | 0.0640 | 5.9 |
| 14 | 2.97 | 21.0 | 0.408 | 0.0733 | 3.6 |
| 15 | 3.12 | 20.9 | 0.364 | 0.0657 | 2.8 |
| 16 | 3.23 | 20.9 | 0.409 | 0.0711 | 3.4 |
| 17 | 3.36 | 20.8 | 0.347 | 0.0766 | 2.1 |
| 18 | 3.46 | 20.8 | 0.320 | 0.0845 | 1.7 |
| 19 | 3.54 | 20.8 | 0.298 | 0.0874 | 1.4 |
| 20 | 3.63 | 20.8 | 0.309 | 0.0847 | 1.5 |
| 21 | 3.72 | 20.7 | 0.318 | 0.0937 | 1.5 |
| 22 | 3.85 | 20.7 | 0.348 | 0.0843 | 2.0 |
| 23 | 3.97 | 20.6 | 0.358 | 0.1005 | 1.8 |
| 24 | 4.08 | 20.6 | 0.337 | 0.1105 | 1.5 |
| 25 | 4.22 | 20.6 | 0.344 | 0.1161 | 1.4 |
| 26 | 4.35 | 20.5 | 0.328 | 0.1212 | 1.3 |
| 27 | 4.59 | 20.4 | 0.236 | 0.1335 | 0.5 |
| 28 | 4.66 | 20.4 | 0.277 | 0.1524 | 0.6 |
| 29 | 4.82 | 20.3 | 0.283 | 0.1619 | 0.7 |
| 30 | 4.92 | 20.3 | 0.395 | 0.1327 | 1.5 |
| 31 | 4.99 | 20.3 | 0.364 | 0.1205 | 1.4 |
| 32 | 5.16 | 20.2 | 0.360 | 0.1221 | 1.6 |
| 33 | 5.37 | 20.1 | 0.339 | 0.1706 | 1.0 |
| 34 | 5.46 | 20.0 | 0.319 | 0.1899 | 0.8 |
| 35 | 5.56 | 20.0 | 0.386 | 0.2180 | 0.9 |
| 36 | 5.78 | 19.9 | 0.505 | 0.2751 | 1.3 |
| 37 | 5.93 | 19.8 | 0.545 | 0.2835 | 1.5 |
| 38 | 6.08 | 19.7 | 0.503 | 0.2556 | 1.4 |
| 39 | 6.21 | 19.7 | 0.530 | 0.2494 | 1.5 |
| 40 | 6.38 | 19.6 | 0.590 | 0.2431 | 2.1 |
| 41 | 6.59 | 19.5 | 0.744 | 0.2165 | 3.4 |
| 42 | 6.81 | 19.4 | 0.408 | 0.2588 | 0.9 |
| 43 | 6.97 | 19.3 | 0.473 | 0.2594 | 1.3 |
| 44 | 7.10 | 19.2 | 0.634 | 0.2804 | 2.0 |
| 45 | 7.26 | 19.1 | 0.604 | 0.2602 | 1.8 |
| 46 | 7.44 | 19.0 | 0.460 | 0.2555 | 1.2 |
| 47 | 7.57 | 18.9 | 0.488 | 0.2289 | 1.4 |
| 48 | 7.68 | 18.9 | 0.562 | 0.2288 | 2.0 |
| 49 | 7.83 | 18.8 | 0.465 | 0.2467 | 1.1 |
| 50 | 7.94 | 18.7 | 0.499 | 0.2035 | 1.6 |
| 51 | 8.03 | 18.6 | 0.487 | 0.2138 | 1.7 |
| 52 | 8.13 | 18.6 | 0.469 | 0.2278 | 1.3 |
| 53 | 8.22 | 18.5 | 0.479 | 0.2181 | 1.4 |
| 54 | 8.45 | 18.4 | 0.442 | 0.2624 | 1.0 |
| 55 | 8.66 | 18.2 | 0.805 | 0.2991 | 2.6 |
| 56 | 8.85 | 18.1 | 0.567 | 0.2962 | 1.3 |
| 57 | 8.98 | 18.0 | 0.660 | 0.3012 | 1.8 |
| 58 | 9.11 | 17.9 | 0.577 | 0.3605 | 1.3 |
| 59 | 9.27 | 17.8 | 0.664 | 0.3601 | 1.5 |
| 60 | 9.42 | 17.7 | 0.668 | 0.2961 | 1.8 |
| 61 | 9.55 | 17.6 | 0.693 | 0.2591 | 2.1 |
| 62 | 9.68 | 17.6 | 0.672 | 0.2771 | 1.9 |
| 63 | 9.83 | 17.4 | 0.668 | 0.2439 | 2.2 |
| 64 | 9.97 | 17.3 | 0.703 | 0.2475 | 2.3 |
| 65 | 10.14 | 17.2 | 0.620 | 0.2604 | 1.7 |
| 66 | 10.24 | 17.2 | 0.413 | 0.2505 | 0.8 |
| 67 | 10.37 | 17.1 | 0.441 | 0.2569 | 0.9 |
| 68 | 10.47 | 17.0 | 0.421 | 0.2708 | 0.8 |
| 69 | 10.59 | 16.9 | 0.529 | 0.2736 | 1.1 |
| 70 | 10.74 | 16.8 | 0.585 | 0.2474 | 1.8 |
| 71 | 10.90 | 16.7 | 0.537 | 0.2548 | 1.3 |
| 72 | 11.01 | 16.6 | 0.533 | 0.2394 | 1.3 |
| 73 | 11.15 | 16.5 | 0.538 | 0.2267 | 1.4 |
| 74 | 11.26 | 16.4 | 0.626 | 0.2340 | 1.9 |
| 75 | 11.41 | 16.3 | 0.705 | 0.2487 | 2.1 |
| 76 | 11.63 | 16.1 | 0.641 | 0.2925 | 1.6 |
| 77 | 11.78 | 16.0 | 0.578 | 0.3231 | 1.2 |
| 78 | 11.93 | 15.9 | 0.601 | 0.3228 | 1.5 |
| 79 | 12.18 | 15.7 | 0.407 | 0.3574 | 0.5 |
| 80 | 12.30 | 15.6 | 0.412 | 0.3187 | 0.6 |
| 81 | 12.45 | 15.5 | 0.415 | 0.3271 | 0.8 |
| 82 | 12.57 | 15.4 | 0.453 | 0.2903 | 0.9 |
| 83 | 12.77 | 15.3 | 0.631 | 0.2907 | 1.8 |
| 84 | 12.97 | 15.1 | 0.556 | 0.3449 | 1.2 |
| 85 | 13.09 | 15.0 | 0.525 | 0.3457 | 0.9 |
| 86 | 13.21 | 14.9 | 0.446 | 0.2944 | 0.8 |
| 87 | 13.40 | 14.8 | 0.533 | 0.2728 | 1.1 |
| 88 | 13.54 | 14.7 | 0.630 | 0.2712 | 1.5 |
| 89 | 13.71 | 14.5 | 0.550 | 0.2880 | 1.1 |
| 90 | 13.86 | 14.4 | 0.487 | 0.3110 | 0.8 |
| 91 | 13.99 | 14.3 | 0.503 | 0.2974 | 0.8 |
| 92 | 14.21 | 14.1 | 0.442 | 0.3586 | 0.5 |
| 93 | 14.33 | 14.0 | 0.728 | 0.3522 | 1.5 |
| 94 | 14.57 | 13.8 | 0.746 | 0.3313 | 1.8 |
| 95 | 14.93 | 13.6 | 0.742 | 0.3194 | 1.8 |
| 96 | 15.23 | 13.3 | 0.373 | 0.2996 | 0.4 |
| 97 | 15.44 | 13.1 | 0.555 | 0.3178 | 0.9 |
| 98 | 15.74 | 12.9 | 0.517 | 0.3459 | 0.6 |
| 99 | 15.98 | 12.7 | 0.341 | 0.4093 | 0.3 |
| 100 | 16.16 | 12.6 | 0.365 | 0.3234 | 0.4 |
| 101 | 16.48 | 12.3 | 0.781 | 0.3633 | 1.5 |
| 102 | 16.89 | 12.0 | 0.302 | 0.5364 | 0.2 |
| 103 | 17.09 | 11.9 | 0.354 | 0.2369 | 0.5 |
| 104 | 17.58 | 11.5 | 1.251 | 0.3061 | 3.8 |
| 105 | 18.14 | 11.1 | 0.875 | 0.3217 | 1.6 |
| 106 | 18.47 | 10.8 | 0.341 | 0.3626 | 0.3 |
| 107 | 18.74 | 10.6 | 0.598 | 0.3178 | 0.8 |
| 108 | 19.12 | 10.3 | 0.584 | 0.2961 | 0.8 |
| 109 | 19.60 | 10.0 | 0.485 | 0.3657 | 0.4 |
| 110 | 20.01 | 9.7 | 0.664 | 0.4302 | 0.9 |
| 111 | 20.53 | 9.3 | 0.493 | 0.3050 | 0.5 |
| 112 | 20.77 | 9.1 | 0.570 | 0.3071 | 0.6 |
| 113 | 20.98 | 9.0 | 0.489 | 0.2990 | 0.5 |
| 114 | 21.17 | 8.9 | 0.458 | 0.2905 | 0.4 |
| 115 | 21.31 | 8.8 | 0.565 | 0.3026 | 0.6 |
| 116 | 21.76 | 8.5 | 0.732 | 0.2505 | 1.2 |
| 117 | 22.10 | 8.3 | 1.190 | 0.2844 | 3.9 |
| 118 | 22.57 | 7.9 | 0.452 | 0.2913 | 0.4 |
| 119 | 22.72 | 7.9 | 0.378 | 0.4169 | 0.2 |
| 120 | 22.88 | 7.8 | 0.866 | 0.4521 | 1.3 |

The heat capacity comes to 2.01 MJ/(m³ K), and the last column to 1.16 W/(m K). The mean mode moves at 0.54 km/s and has a width of 0.22 THz, against a mean spacing between branches of 23.52/120 = 0.20 THz. Weighted by the particle conductivity, the median speed is 2.13 km/s, the median lifetime 14 ps and the median mean free path 31 nm.

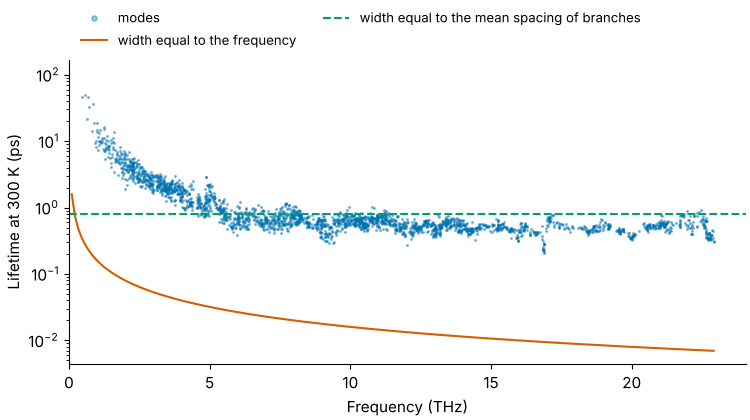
The lifetimes at 300 K of 2,500 modes of S1, picked at random from the mesh's distinct wave vectors. Modes below the dashed line overlap their neighbours, as do some above it where branches crowd. Below the solid line a mode would hardly oscillate, and none of those drawn lies there.

### The conductivity

Conductivities are in W/(m K). x, y and z are the Cartesian axes in which the conventional cell's unit vectors are a = (1.000, 0.000, 0.000), b = (−0.175, 0.984, 0.000), c = (−0.287, −0.198, 0.937).

| T (K) | xx | yy | zz | yz | xz | xy | Mean as particles | Mean between branches | Mean in total | Width ÷ frequency, capped at 100%, mean by heat capacity |
| --- | --- | --- | --- | --- | --- | --- | --- | --- | --- | --- |
| 50 | 22.034 | 7.156 | 13.739 | −0.582 | −0.777 | 1.691 | 14.295 | 0.015 | 14.310 | 0.2% |
| 100 | 6.997 | 2.392 | 4.423 | −0.196 | −0.269 | 0.525 | 4.513 | 0.091 | 4.604 | 0.7% |
| 150 | 4.156 | 1.455 | 2.701 | −0.139 | −0.153 | 0.297 | 2.586 | 0.185 | 2.771 | 1.2% |
| 200 | 3.086 | 1.095 | 2.072 | −0.123 | −0.109 | 0.207 | 1.822 | 0.262 | 2.084 | 1.6% |
| 300 | 2.210 | 0.802 | 1.576 | −0.110 | −0.077 | 0.129 | 1.164 | 0.365 | 1.529 | 2.5% |
| 400 | 1.825 | 0.679 | 1.363 | −0.103 | −0.063 | 0.094 | 0.863 | 0.426 | 1.289 | 3.3% |
| 500 | 1.604 | 0.613 | 1.241 | −0.099 | −0.055 | 0.075 | 0.688 | 0.465 | 1.153 | 4.2% |
| 600 | 1.458 | 0.573 | 1.161 | −0.096 | −0.050 | 0.062 | 0.572 | 0.492 | 1.064 | 5.0% |
| 750 | 1.314 | 0.538 | 1.080 | −0.092 | −0.046 | 0.051 | 0.457 | 0.520 | 0.977 | 6.2% |
| 900 | 1.217 | 0.519 | 1.025 | −0.089 | −0.043 | 0.043 | 0.381 | 0.539 | 0.920 | 7.4% |

At 300 K the principal values are 0.777, 1.58 and 2.23, and the terms between branches give 24% of the mean. From 300 to 600 K the mean goes as T to the power −0.52, where particles with a classical heat capacity would give −1. The value at 50 K hangs on few modes, and is the least sure.

With the heat capacity C, the mean conductivity gives the diffusivity κ/C, which sets how fast a change of temperature spreads, and the effusivity √(κC), which sets how much heat a surface takes up.

| T (K) | κ (W/(m K)) | C (MJ/(m³ K)) | Diffusivity (mm²/s) | Effusivity (W √s/(m² K)) |
| --- | --- | --- | --- | --- |
| 100 | 4.60 | 0.882 | 5.22 | 2020 |
| 300 | 1.53 | 2.01 | 0.760 | 1750 |
| 600 | 1.06 | 2.39 | 0.445 | 1600 |

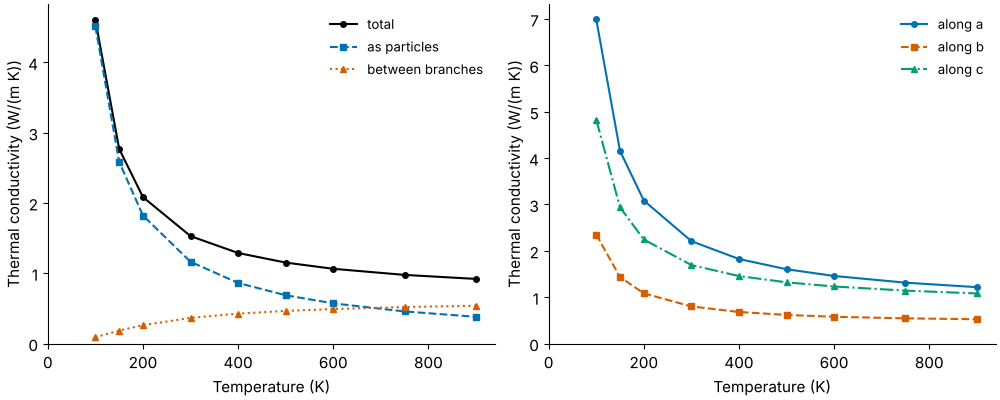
The lattice's thermal conductivity of S1, from the first run (on a mesh, with Lorentzian lines), as the mean over directions with its two parts (left), and in total along the conventional cell's axes (right).

### Which phonons carry it

| Frequency (THz) | Particle conductivity at 300 K (mW/(m K)) |
| --- | --- |
| 0.00 to 1.17 | 610.5 |
| 1.17 to 2.34 | 378.8 |
| 2.34 to 3.52 | 43.8 |
| 3.52 to 4.69 | 13.2 |
| 4.69 to 5.86 | 9.1 |
| 5.86 to 7.03 | 12.4 |
| 7.03 to 8.21 | 14.3 |
| 8.21 to 9.38 | 10.9 |
| 9.38 to 10.55 | 14.3 |
| 10.55 to 11.72 | 12.2 |
| 11.72 to 12.90 | 7.7 |
| 12.90 to 14.07 | 7.6 |
| 14.07 to 15.24 | 5.9 |
| 15.24 to 16.41 | 3.0 |
| 16.41 to 17.59 | 3.3 |
| 17.59 to 18.76 | 4.4 |
| 18.76 to 19.93 | 1.7 |
| 19.93 to 21.10 | 2.6 |
| 21.10 to 22.28 | 5.6 |
| 22.28 to 23.45 | 2.5 |

| Mean free path up to (nm) | Share of the particle conductivity |
| --- | --- |
| 0.24 | 0.7% |
| 0.48 | 4.3% |
| 0.96 | 10.4% |
| 1.9 | 13.8% |
| 3.9 | 18.3% |
| 7.7 | 22.7% |
| 15 | 31.9% |
| 31 | 49.0% |
| 62 | 68.9% |
| 124 | 93.1% |

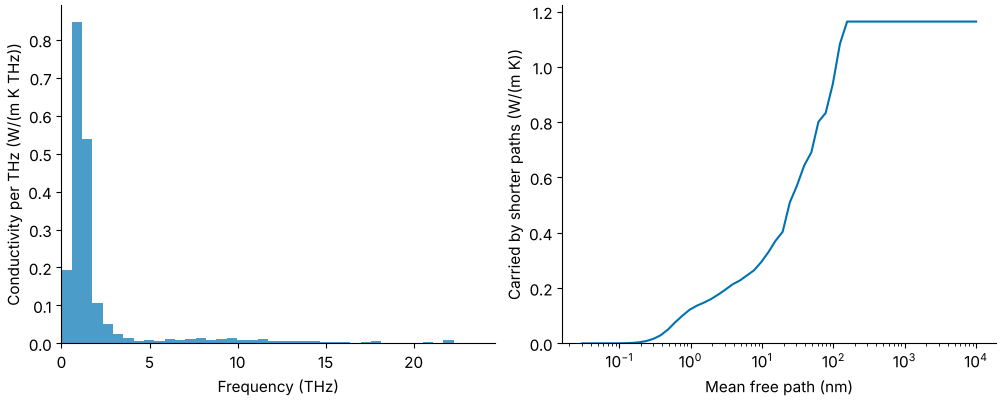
Which phonons of S1 carry the particle part of the conductivity at 300 K, by frequency (left) and accumulated over mean free path (right). Half of it comes from under 1.1 THz, and half from paths shorter than 31 nm.

Walls a distance L apart add a rate of about v/L to each mode. This is the mean conductivity with them, taking the terms between branches as unchanged, beside that of an isotopically pure crystal.

| T (K) | Large crystal | L = 10 nm | L = 30 nm | L = 100 nm | L = 1,000 nm | No isotopes |
| --- | --- | --- | --- | --- | --- | --- |
| 100 | 4.60 | 0.670 | 1.18 | 2.03 | 3.83 | 4.64 |
| 300 | 1.53 | 0.776 | 0.980 | 1.22 | 1.48 | 1.54 |
| 600 | 1.06 | 0.772 | 0.877 | 0.976 | 1.05 | 1.07 |

### Convergence

At 300 K, as means over directions in W/(m K):

| Run | Wave vectors | Range of the constants (Å) | As particles | Between branches | Total |
| --- | --- | --- | --- | --- | --- |
| Main | 120 | 5.74 | 1.164 | 0.365 | 1.529 |
| Coarser mesh | 48 | 5.74 | 0.947 | 0.367 | 1.314 |
| Coarser mesh and shorter range | 48 | 4.71 | 0.955 | 0.367 | 1.323 |

The bar below also uses the test against r²SCAN+rVV10 that was made for the thermal expansion, in which the potential's harmonic forces were 0.99 times DFT's, and its anharmonic ones 0.98 times.

The runs' differences give an error bar on the mean at 300 K. Where the finer mesh gives more, what a mesh misses is taken to go as its spacing. The particle part goes as the harmonic constants to the power 3.5, over the square of the cubic ones, and the coherence roughly as the root of the harmonic ones. Scaling each set to match DFT's forces gives the last two rows.

| Source | Arithmetic | Change (W/(m K)) |
| --- | --- | --- |
| Mesh, carried on to an endless one | (1.529 − 1.314)/(∛(120/48) − 1) | 0.602 |
| Range of the constants | 1.323 − 1.314 | 0.009 |
| The potential against DFT, in the particle part | 1.164 × (0.98²/0.99^3.5 − 1) | −0.006 |
| The potential against DFT, in the coherence | 0.365 × (1/√0.99 − 1) | 0.002 |

The root of the sum of their squares is 0.602 W/(m K).

A finite mesh misses the longest sound waves, and relaxation times treat collisions that keep the crystal momentum as if they resisted the flow. Both tend to make the value too low, and leaving out four-phonon scattering and defects makes it too high.

## The polymorph's values

At 300 K the mean is 1.5 ± 0.6 W/(m K). That bar is the mean's alone, and covers the mesh and the range of the third-order constants, and the potential's difference from DFT. It doesn't cover the harmonic supercell's size, four-phonon scattering, the shift of frequencies with temperature or defects, which may matter more.

At 300 K S1 conducts 2.21, 0.801 and 1.69 W/(m K) along its conventional axes a, b and c. Half of its particle part comes from mean free paths under 31 nm, and grains of 30 nm would bring the mean down to 0.980 W/(m K).

In S1 a coarser mesh changes the value at 300 K by −14%, so it isn't converged to better than that. For Mg in S1 40% of the rms force isn't harmonic at 600 K, so that element's motion is rough from there. No separate long-range electric term is added to the phonons, so the splitting of longitudinal from transverse optical modes is missing at Γ and rough near it. The values are for a perfect crystal, and assume that the phase survives at each temperature.


